# Isotope shifts of the vibrations: CeV3SbF20, polymorph S1

The nominal charges in CeV3SbF20 are Ce +3, V +4, Sb +5 and F -1.

The modes are from r²SCAN+rVV10 with a Hubbard U of 4.28 eV on Ce and 5.24 eV on V, in our DFT code. The log of the vibrations tells of the spins and the U.

Changing an isotope changes the masses and leaves the force constants alone, so the shifts show which atoms each line belongs to. The dynamical matrix was built again from the force constants that were calculated for the vibrations at Γ, with each of the elements below in turn given another mass, and modes were paired by the overlap of their eigenvectors. A star marks a pair whose squared overlap is under 0.7, where the new mass mixes neighbouring modes and the shift means little. The masses are physical constants.

| Element | Usual mass (amu) | Substituted mass (amu) |
| --- | --- | --- |
| Sb | 121.760 | 122.904 |

| cm⁻¹ | Symmetry | Sb's share (%), and shift with ¹²³Sb (cm⁻¹) |
| --- | --- | --- |
| 37.6 | A | 18, -0.03 |
| 65.8 | A | 17, -0.05 |
| 70.7 | A | 19, -0.06 |
| 78.6 | A | 8, -0.03 |
| 80.8 | A | 2, -0.01 |
| 86.9 | A | 7, -0.03 |
| 92.9 | A | 3, -0.02 |
| 98.2 | A | 1, 0.00 |
| 104.8 | A | 7, -0.03 |
| 107.7 | A | 3, -0.01 |
| 110.4 | A | 0, 0.00 |
| 119.5 | A | 7, -0.04 |
| 125.5 | A | 3, -0.02 |
| 134.9 | A | 3, -0.02 |
| 138.2 | A | 4, -0.03 |
| 146.6 | A | 2, -0.02 |
| 151.8 | A | 1, -0.01 |
| 154.1 | A | 1, -0.01 |
| 161.6 | A | 0, 0.00 |
| 167.2 | A | 6, -0.05 |
| 170.0 | A | 3, -0.02 |
| 171.8 | A | 1, -0.01 |
| 176.4 | A | 0, 0.00 |
| 182.4 | A | 2, -0.02 |
| 193.2 | A | 1, -0.01 |
| 196.0 | A | 0, 0.00 |
| 202.9 | A | 0, 0.00 |
| 207.8 | A | 1, -0.01 |
| 217.0 | A | 2, -0.02 |
| 227.3 | A | 2, -0.03 |
| 230.0 | A | 0, 0.00 |
| 232.0 | A | 2, -0.02 |
| 233.0 | A | 2, -0.02 |
| 241.6 | A | 2, -0.03 |
| 251.4 | A | 15, -0.17 |
| 256.4 | A | 2, -0.03 |
| 261.7 | A | 7, -0.09 |
| 266.4 | A | 9, -0.11 |
| 271.4 | A | 2, -0.03 |
| 285.0 | A | 5, -0.07 |
| 288.6 | A | 5, -0.07 |
| 294.1 | A | 1, -0.01 |
| 298.1 | A | 0, 0.00 |
| 307.3 | A | 1, -0.01 |
| 308.3 | A | 5, -0.07 |
| 314.3 | A | 1, -0.01 |
| 327.1 | A | 2, -0.04 |
| 336.3 | A | 1, -0.02 |
| 341.1 | A | 0, 0.00 |
| 348.1 | A | 0, 0.00 |
| 377.8 | A | 0, -0.01 |
| 395.2 | A | 4, -0.07 |
| 431.2 | A | 0, 0.00 |
| 467.9 | A | 1, -0.03 |
| 484.6 | A | 0, 0.00 |
| 492.0 | A | 0, 0.00 |
| 502.5 | A | 0, 0.00 |
| 511.2 | A | 0, 0.00 |
| 528.4 | A | 0, -0.01 |
| 533.9 | A | 4, -0.10 |
| 562.8 | A | 0, 0.00 |
| 594.9 | A | 0, 0.00 |
| 625.6 | A | 1, -0.03 |
| 639.5 | A | 2, -0.06 |
| 652.1 | A | 1, -0.02 |
| 671.5 | A | 13, -0.40 |
| 682.3 | A | 14, -0.45 |
| 702.3 | A | 21, -0.68 |
| 735.9 | A | 0, -0.01 |
| 746.7 | A | 0, 0.00 |
| 782.2 | A | 0, -0.01 |
| 807.9 | A | 0, -0.02 |

For a small change of mass, or a mode that the element dominates, and unless the mode mixes with a near one of its own symmetry, a shift is close to ω[√(1 − s(1 − m/m′)) − 1], where m and m′ are the two masses and s is the element's share of the kinetic energy. That is exact for a diatomic molecule, and for any mode to first order in the change of mass. For the mode at 702 cm⁻¹ (A) with ¹²³Sb that is 702.3 × [√(1 − 0.208 × 0.0093) − 1] = -0.68 cm⁻¹, against -0.68 from the whole matrix. The shifts are harmonic, and leave out the change of volume and the disorder of a mixture of isotopes.

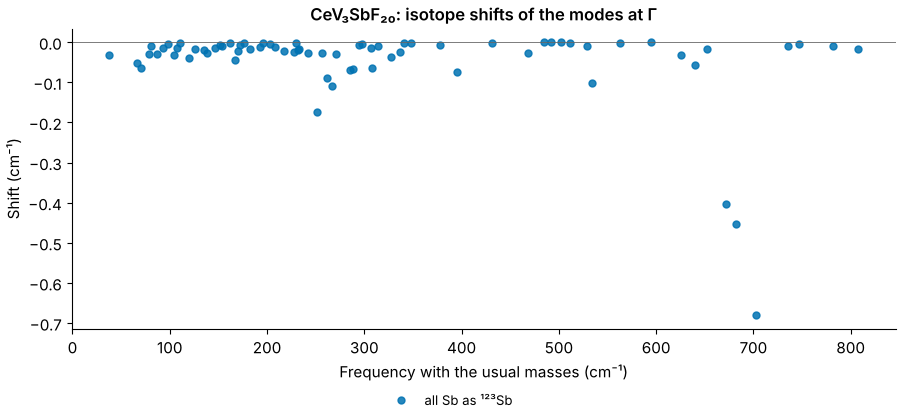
How far each real mode at Γ of polymorph S1 of CeV3SbF20 moves when all atoms of one element are given another isotope's mass.
